# Electron–phonon coupling and superconductivity: Ta5Sb4As5Se8N18, polymorph F1

The nominal charges in Ta5Sb4As5Se8N18 are Ta +5, Sb +5, As +5, Se -2 and N -3.

## Electron–phonon coupling and superconductivity of Ta5Sb4As5Se8N18 in polymorph F1

Structure: F1-1 (P1), 40 atoms; these results are for that ordering alone

Phonons scatter a metal's electrons between states at the Fermi level, and the strength λ of that scattering sets their extra mass and whether they pair. It is λ = N Σ ⟨|∂H/∂q|²⟩/ω², summed over the modes of a supercell, where N is its density of states for one spin, q is a mode's mass-weighted amplitude, and the mean is over pairs of states at the Fermi level.

The modes are sorted by frequency into groups. A group's modes are displaced together, each by A/ω with a random sign, so that the mean square change ΔH of the Hamiltonian is A² times the group's sum, apart from cross terms that average out over patterns of signs. A is set so that no atom moves by more than 0.04 Å. VASP calculates each arrangement forward and reversed. Its Hamiltonian is rebuilt among the states at rest within 2 eV of the Fermi level, from its levels and the overlaps of the smooth orbitals, and ΔH is half the difference of the two.

Gaussians stand for the Fermi surface, and their width is their standard deviation. S is the weighted sum of |ΔH|² over pairs of different states, and P their weight. Pairs that lie too close in wave vector for the supercell to tell apart have the rest of the weight, n² − P, where n is the mesh's own density of states. They take D, the variance of the states' own shifts. So the mean square is [S + (n² − P) D]/n², or S/P where P exceeds n².

The modes are those of the learned potential PET-MAD. The same runs correct their stiffness: r is DFT's restoring work on a group, −Σ F·u over the atoms' forces and displacements, over the potential's, which is A² for each mode. A group's coupling is then λ = N × mean square/(A² r), and its frequency is the potential's times √r.

### The density of states

The electron density of the primitive cell of 40 atoms was converged on a mesh of 7×3×2, in r²SCAN+rVV10:

```
ENCUT = 500
EDIFF = 4e-06
NBANDS = 205
ISMEAR = 0
SIGMA = 0.15
METAGGA = R2SCAN
LUSE_VDW = True
BPARAM = 11.95
CPARAM = 0.0093
ISYM = -1
```

```
       N       E                     dE             d eps       ncg     rms          rms(c)
DAV:   1    -0.715687243919E+03   -0.71569E+03   -0.11872E+01 15060   0.184E+01    0.731E+01
DAV:   2    -0.715620510646E+03    0.66733E-01   -0.12867E+00 16750   0.754E+00    0.487E+01
DAV:   3    -0.715820006244E+03   -0.19950E+00   -0.16320E+00 15700   0.624E+00    0.589E+00
DAV:   4    -0.715604051332E+03    0.21595E+00   -0.79150E-01 16060   0.398E+00    0.107E+00
DAV:   5    -0.715619379330E+03   -0.15328E-01   -0.12151E-01 16270   0.138E+00    0.115E+00
DAV:   6    -0.715619672223E+03   -0.29289E-03   -0.21702E-02 16170   0.833E-01    0.396E-01
DAV:   7    -0.715619733221E+03   -0.60998E-04   -0.43961E-03 15920   0.304E-01    0.271E-01
DAV:   8    -0.715619712540E+03    0.20681E-04   -0.11670E-03 15020   0.218E-01    0.870E-02
DAV:   9    -0.715619710309E+03    0.22304E-05   -0.59716E-04 15420   0.961E-02    0.577E-02
DAV:  10    -0.715619716301E+03   -0.59921E-05   -0.18133E-04 12980   0.644E-02    0.376E-02
DAV:  11    -0.715619714599E+03    0.17026E-05   -0.66487E-05 10630   0.380E-02    0.862E-03
DAV:  12    -0.715619718313E+03   -0.37141E-05   -0.25387E-05  8010   0.363E-02
   1 F= -.71561972E+03 E0= -.71560181E+03  d E =-.358192E-01
 E-fermi :   2.7882
```

With that density and the kinetic-energy density held, the levels were found again on a mesh of 14×5×3, where the electrons fill them to 2.8236 eV. That mesh gives:

| Gaussians' width (eV) | States per eV, spin and cell at the Fermi level |
| --- | --- |
| 0.05 | 1.0675 |
| 0.1 | 0.9659 |
| 0.15 | 1.0619 |
| 0.2 | 1.2412 |
| 0.3 | 1.5959 |

With Gaussians of 0.1 eV, from −1 to +1 eV about the Fermi level in steps of 0.05 eV, it is:

```
6.417 6.617 7.080 7.382 7.269 6.784 6.097 5.341 4.629 4.089 3.799 3.705 3.633 3.387 2.880 2.208 1.577 1.152 0.967 0.940 0.966 0.988 1.019 1.094 1.198 1.244 1.176 1.046 0.968 0.991 1.069 1.153 1.285 1.575 2.090 2.755 3.367 3.733 3.813 3.744 3.742
```

λ and the Sommerfeld coefficient take the density of states at 0.05 eV, 0.053 per eV and atom, the narrowest width that agrees within a tenth with the 0.055 of the carriers' calculation, which interpolates the bands and smears them as at 300 K. Their difference is taken as its error, which that choice keeps under a tenth.

### The main supercell, of 80 atoms

Its vectors are 7.13, 11.62 and 21.60 Å long. The potential's phonons, in THz, are:

```
3.09i 2.00i 0.55i 0.52 0.59 0.64 0.66 0.70 0.76 0.83 0.88 0.93 0.96 1.01 1.03 1.09
1.12 1.13 1.15 1.16 1.21 1.29 1.34 1.36 1.39 1.43 1.47 1.47 1.50 1.53 1.57 1.59
1.61 1.65 1.68 1.70 1.72 1.74 1.76 1.77 1.79 1.83 1.88 1.88 1.90 1.92 1.95 2.02
2.04 2.10 2.13 2.15 2.19 2.24 2.26 2.31 2.33 2.36 2.39 2.39 2.42 2.47 2.52 2.52
2.55 2.61 2.62 2.65 2.66 2.71 2.72 2.78 2.81 2.82 2.83 2.87 2.95 2.96 3.02 3.06
3.10 3.13 3.16 3.17 3.19 3.23 3.27 3.29 3.34 3.38 3.40 3.49 3.53 3.58 3.58 3.62
3.64 3.65 3.83 3.87 3.90 3.93 3.95 3.97 4.03 4.14 4.19 4.27 4.28 4.33 4.34 4.36
4.39 4.44 4.45 4.47 4.48 4.52 4.59 4.61 4.62 4.70 4.71 4.72 4.74 4.74 4.76 4.82
4.84 4.88 4.88 4.89 4.92 4.92 4.93 4.96 4.98 5.00 5.03 5.05 5.06 5.06 5.11 5.11
5.12 5.16 5.18 5.20 5.29 5.30 5.34 5.38 5.41 5.43 5.46 5.47 5.48 5.50 5.52 5.61
5.63 5.64 5.67 5.68 5.71 5.73 5.76 5.85 5.92 5.93 5.94 5.96 6.01 6.09 6.10 6.14
6.22 6.25 6.43 6.50 6.55 6.62 6.68 6.70 6.72 6.79 6.86 6.92 6.93 6.97 7.04 7.07
7.25 7.25 7.31 7.34 7.59 7.63 7.77 11.72 11.86 12.01 12.12 12.34 12.38 13.06 14.02 14.14
14.53 15.93 16.44 16.78 17.46 19.20 19.21 19.54 20.44 21.33 22.01 22.06 23.06 23.62 24.62 70.04
70.06 70.21 70.26 70.28 70.30 70.31 70.33 70.45 70.46 70.50 70.51 70.57 70.59
```

| Group | Modes | From (THz) | To (THz) | Geometric mean (THz) | Share on N | Share on As | Share on Se | Share on Sb | Share on Ta |
| --- | --- | --- | --- | --- | --- | --- | --- | --- | --- |
| 1 | 32 | 0.52 | 1.68 | 1.11 | 0.57 | 0.08 | 0.13 | 0.17 | 0.06 |
| 2 | 63 | 1.70 | 3.65 | 2.57 | 0.37 | 0.12 | 0.18 | 0.13 | 0.20 |
| 3 | 101 | 3.83 | 7.77 | 5.36 | 0.28 | 0.19 | 0.31 | 0.08 | 0.13 |
| 4 | 24 | 11.72 | 24.62 | 16.57 | 0.96 | 0.00 | 0.01 | 0.00 | 0.03 |
| 5 | 14 | 70.04 | 70.59 | 70.35 | 1.00 | 0.00 | 0.00 | 0.00 | 0.00 |

At rest, on a 4×3×2 mesh of 12 distinct wave vectors, VASP gave the lines below. Each batch of displaced runs had its own run at rest, so n and P can differ in their last digits from those shown.

```
       N       E                     dE             d eps       ncg     rms          rms(c)
DAV:   1    -0.143146228646E+04   -0.14315E+04   -0.22493E+01 17790   0.180E+01    0.106E+02
DAV:   2    -0.143123102920E+04    0.23126E+00   -0.19489E+00 19395   0.766E+00    0.703E+01
DAV:   3    -0.143130613800E+04   -0.75109E-01   -0.10554E+00 18750   0.394E+00    0.488E+00
DAV:   4    -0.143124343565E+04    0.62702E-01   -0.31232E-01 18060   0.222E+00    0.118E+00
DAV:   5    -0.143124453173E+04   -0.10961E-02   -0.80615E-02 19440   0.103E+00    0.852E-01
DAV:   6    -0.143124456521E+04   -0.33477E-04   -0.13049E-02 18825   0.555E-01    0.314E-01
DAV:   7    -0.143124394933E+04    0.61588E-03   -0.69454E-03 17970   0.378E-01    0.248E-01
DAV:   8    -0.143124382405E+04    0.12528E-03   -0.18973E-03 18105   0.196E-01    0.882E-02
DAV:   9    -0.143124385871E+04   -0.34665E-04   -0.93098E-04 17385   0.103E-01    0.499E-02
DAV:  10    -0.143124385375E+04    0.49669E-05   -0.26099E-04 16215   0.621E-02    0.155E-02
DAV:  11    -0.143124385355E+04    0.19844E-06   -0.87808E-05 13830   0.350E-02    0.141E-02
DAV:  12    -0.143124385625E+04   -0.27059E-05   -0.24428E-05  9600   0.386E-02
   1 F= -.14312439E+04 E0= -.14312177E+04  d E =-.522233E-01
 E-fermi :   2.9144
```

The root mean square force is 0.059 eV/Å. The levels within 0.45 eV of the Fermi level, measured from it, are:

```
(0.125, −0.333, −0.25): −0.382 0.167
(0.125, −0.333, 0.25): −0.382 0.167
(0.125, 0, −0.25): −0.405 0.168
(0.125, 0, 0.25): −0.405 0.168
(0.125, 0.333, −0.25): −0.384 0.170
(0.125, 0.333, 0.25): −0.384 0.170
(0.375, −0.333, −0.25): −0.433 −0.174 0.157
(0.375, −0.333, 0.25): −0.433 −0.174 0.157
(0.375, 0, −0.25): −0.450 −0.072 0.130
(0.375, 0, 0.25): −0.450 −0.073 0.130
(0.375, 0.333, −0.25): −0.443 −0.113 0.140
(0.375, 0.333, 0.25): −0.443 −0.113 0.140
```

With Gaussians of 0.15 eV this mesh has n = 2.5942 states per eV and spin, and its pairs of different states have the weight P = 3.6349 per eV².

As an example of the elements, these are the sizes in meV of pattern 1's ΔH among the levels nearest the Fermi level at (0.375, 0, −0.25), which lie at −0.715, −0.468, −0.450, −0.072, 0.130 and 0.651 eV:

```
Group 1
   3.35    0.58    1.40    1.29    1.51    0.38
   0.58    1.09    0.81    2.31    0.24    0.89
   1.40    0.81    4.31    1.06    0.19    0.52
   1.29    2.31    1.06    1.05    0.51    0.91
   1.51    0.24    0.19    0.51    1.10    0.32
   0.38    0.89    0.52    0.91    0.32    2.35
Group 2
   2.12    3.09    1.17    0.94    1.59    5.67
   3.09    0.78    7.67   27.17    4.12    0.96
   1.17    7.67    1.93    2.91    1.34    3.92
   0.94   27.17    2.91    2.14    1.73   11.59
   1.59    4.12    1.34    1.73    2.55    4.54
   5.67    0.96    3.92   11.59    4.54    1.15
Group 3
  12.53    1.21    2.95    2.98    2.04    3.81
   1.21   10.13    7.67    6.20    3.08    1.34
   2.95    7.67    4.77    5.72    1.86    3.81
   2.98    6.20    5.72   14.11    3.39    1.45
   2.04    3.08    1.86    3.39    1.80    1.64
   3.81    1.34    3.81    1.45    1.64    2.12
Group 4
   1.80    1.40    5.89    5.16    0.98    2.50
   1.40    4.57    4.08    0.79    1.77    1.66
   5.89    4.08   11.00   11.96    3.59    1.93
   5.16    0.79   11.96    0.74    1.66    6.42
   0.98    1.77    3.59    1.66    1.75    1.78
   2.50    1.66    1.93    6.42    1.78    1.77
Group 5
   0.76    0.12    0.11    0.05    0.04    0.26
   0.12    0.95    0.09    0.24    0.14    0.16
   0.11    0.09    1.01    0.09    0.05    0.09
   0.05    0.24    0.09    0.81    0.09    0.07
   0.04    0.14    0.05    0.09    0.31    0.22
   0.26    0.16    0.09    0.07    0.22    0.37
```

Pattern 1. VASP's last line for each group, forward and then reversed:

```
   1 F= -.14312463E+04 E0= -.14312200E+04  d E =-.524243E-01
   1 F= -.14312396E+04 E0= -.14312135E+04  d E =-.520820E-01
   1 F= -.14312310E+04 E0= -.14312050E+04  d E =-.519951E-01
   1 F= -.14312347E+04 E0= -.14312080E+04  d E =-.534556E-01
   1 F= -.14312171E+04 E0= -.14311925E+04  d E =-.492917E-01
   1 F= -.14312091E+04 E0= -.14311814E+04  d E =-.554355E-01
   1 F= -.14311891E+04 E0= -.14311621E+04  d E =-.540271E-01
   1 F= -.14311841E+04 E0= -.14311586E+04  d E =-.510656E-01
   1 F= -.14294020E+04 E0= -.14293758E+04  d E =-.522756E-01
   1 F= -.14296071E+04 E0= -.14295809E+04  d E =-.525043E-01
```

| Group | A² (meV) | DFT's work (meV) | S (meV²/eV²) | D (meV²) | Mean square (meV²) | Its λ |
| --- | --- | --- | --- | --- | --- | --- |
| 1 | 0.0441 | 2.46 | 0.946 | 1.364 | 0.768 | 0.0209 |
| 2 | 0.3042 | 22.97 | 33.057 | 7.191 | 8.219 | 0.0498 |
| 3 | 0.7181 | 64.27 | 42.052 | 29.814 | 19.972 | 0.0668 |
| 4 | 4.5008 | 114.85 | 22.018 | 11.989 | 8.790 | 0.0039 |
| 5 | 221.2914 | 3524.57 | 0.031 | 0.050 | 0.028 | 0.0000 |

Pattern 2. VASP's last line for each group, forward and then reversed:

```
   1 F= -.14312396E+04 E0= -.14312129E+04  d E =-.535449E-01
   1 F= -.14312436E+04 E0= -.14312180E+04  d E =-.511701E-01
   1 F= -.14312314E+04 E0= -.14312048E+04  d E =-.532815E-01
   1 F= -.14312350E+04 E0= -.14312090E+04  d E =-.520152E-01
   1 F= -.14312241E+04 E0= -.14311972E+04  d E =-.536613E-01
   1 F= -.14312213E+04 E0= -.14311958E+04  d E =-.509684E-01
   1 F= -.14312213E+04 E0= -.14311940E+04  d E =-.545843E-01
   1 F= -.14312128E+04 E0= -.14311878E+04  d E =-.500240E-01
   1 F= -.14293187E+04 E0= -.14292926E+04  d E =-.522849E-01
   1 F= -.14295304E+04 E0= -.14295042E+04  d E =-.524862E-01
```

| Group | A² (meV) | DFT's work (meV) | S (meV²/eV²) | D (meV²) | Mean square (meV²) | Its λ |
| --- | --- | --- | --- | --- | --- | --- |
| 1 | 0.0677 | 4.51 | 2.726 | 5.142 | 2.771 | 0.0492 |
| 2 | 0.2937 | 21.72 | 22.573 | 3.164 | 4.811 | 0.0302 |
| 3 | 0.4890 | 43.96 | 14.353 | 6.685 | 5.209 | 0.0256 |
| 4 | 2.0420 | 53.82 | 9.088 | 16.130 | 8.771 | 0.0085 |
| 5 | 231.4485 | 3691.02 | 0.031 | 0.046 | 0.026 | 0.0000 |

Pattern 3. VASP's last line for each group, forward and then reversed:

```
   1 F= -.14312436E+04 E0= -.14312178E+04  d E =-.516653E-01
   1 F= -.14312417E+04 E0= -.14312151E+04  d E =-.530696E-01
   1 F= -.14312320E+04 E0= -.14312059E+04  d E =-.521425E-01
   1 F= -.14312375E+04 E0= -.14312113E+04  d E =-.524407E-01
   1 F= -.14311980E+04 E0= -.14311689E+04  d E =-.581917E-01
   1 F= -.14311997E+04 E0= -.14311765E+04  d E =-.464957E-01
   1 F= -.14311990E+04 E0= -.14311735E+04  d E =-.509475E-01
   1 F= -.14312034E+04 E0= -.14311764E+04  d E =-.540201E-01
   1 F= -.14299992E+04 E0= -.14299731E+04  d E =-.521368E-01
   1 F= -.14300751E+04 E0= -.14300489E+04  d E =-.525752E-01
```

| Group | A² (meV) | DFT's work (meV) | S (meV²/eV²) | D (meV²) | Mean square (meV²) | Its λ |
| --- | --- | --- | --- | --- | --- | --- |
| 1 | 0.0438 | 2.10 | 1.249 | 1.520 | 0.884 | 0.0243 |
| 2 | 0.2791 | 19.33 | 3.779 | 0.474 | 0.779 | 0.0052 |
| 3 | 1.0572 | 95.30 | 68.914 | 103.601 | 57.927 | 0.1315 |
| 4 | 3.2814 | 85.58 | 13.313 | 12.739 | 7.842 | 0.0047 |
| 5 | 153.1730 | 2447.76 | 0.137 | 0.245 | 0.133 | 0.0000 |

Here N = 2 × 1.0675 = 2.1350 per eV, which is kept at every width. Averaged over the patterns:

| Group | r | Frequency times √r (THz) | λ at 0.05 eV | λ at 0.1 eV | λ at 0.15 eV | λ at 0.2 eV | λ at 0.3 eV |
| --- | --- | --- | --- | --- | --- | --- | --- |
| 1 | 1.777 | 1.48 | 0.0138 | 0.0236 | 0.0315 | 0.0428 | 0.0574 |
| 2 | 1.157 | 2.76 | 0.0082 | 0.0101 | 0.0284 | 0.0991 | 0.1820 |
| 3 | 0.890 | 5.05 | 0.0372 | 0.0602 | 0.0746 | 0.0876 | 0.0883 |
| 4 | 1.083 | 17.24 | 0.0015 | 0.0036 | 0.0057 | 0.0103 | 0.0152 |
| 5 | 1.139 | 75.09 | 0.0000 | 0.0000 | 0.0000 | 0.0000 | 0.0000 |
| Sum |  |  | 0.0608 | 0.0976 | 0.1402 | 0.2397 | 0.3429 |

### The small supercell, of 40 atoms

Its vectors are 3.56, 11.62 and 21.60 Å long. The potential's phonons, in THz, are:

```
0.56i 0.52 0.59 0.64 0.66 0.70 0.76 0.88 0.96 1.01 1.03 1.12 1.16 1.21 1.29 1.36
1.43 1.47 1.50 1.53 1.57 1.61 1.65 1.68 1.74 1.79 1.88 1.90 1.95 2.02 2.10 2.24
2.31 2.36 2.39 2.47 2.52 2.55 2.61 2.71 2.81 2.96 3.16 3.16 3.19 3.27 3.38 3.54
3.58 3.62 3.87 3.93 3.97 4.19 4.28 4.33 4.34 4.44 4.47 4.49 4.59 4.61 4.71 4.74
4.82 4.88 4.92 4.97 5.00 5.06 5.06 5.12 5.16 5.30 5.34 5.41 5.47 5.50 5.64 5.67
5.71 5.73 5.92 5.93 5.96 6.01 6.10 6.10 6.68 6.70 6.92 6.93 7.07 7.25 7.31 7.60
7.63 7.77 11.86 12.01 12.38 14.14 15.93 16.44 16.78 19.54 20.44 21.33 22.01 23.06 70.06 70.26
70.31 70.34 70.46 70.51 70.60
```

| Group | Modes | From (THz) | To (THz) | Geometric mean (THz) | Share on N | Share on As | Share on Se | Share on Sb | Share on Ta |
| --- | --- | --- | --- | --- | --- | --- | --- | --- | --- |
| 1 | 15 | 0.52 | 1.36 | 0.89 | 0.50 | 0.11 | 0.13 | 0.20 | 0.06 |
| 2 | 31 | 1.43 | 3.38 | 2.18 | 0.42 | 0.11 | 0.18 | 0.12 | 0.17 |
| 3 | 51 | 3.54 | 7.77 | 5.27 | 0.28 | 0.19 | 0.30 | 0.08 | 0.14 |
| 4 | 12 | 11.86 | 23.06 | 16.71 | 0.96 | 0.00 | 0.01 | 0.00 | 0.03 |
| 5 | 7 | 70.06 | 70.60 | 70.36 | 1.00 | 0.00 | 0.00 | 0.00 | 0.00 |

At rest, on a 7×3×2 mesh of 21 distinct wave vectors, VASP gave the lines below. Each batch of displaced runs had its own run at rest, so n and P can differ in their last digits from those shown.

```
       N       E                     dE             d eps       ncg     rms          rms(c)
DAV:   1    -0.715882230881E+03   -0.71588E+03   -0.13099E+01 15170   0.189E+01    0.702E+01
DAV:   2    -0.715630012505E+03    0.25222E+00   -0.22532E+00 16460   0.935E+00    0.474E+01
DAV:   3    -0.716028029049E+03   -0.39802E+00   -0.28771E+00 15820   0.853E+00    0.598E+00
DAV:   4    -0.715585217680E+03    0.44281E+00   -0.13560E+00 16200   0.540E+00    0.823E-01
DAV:   5    -0.715618894220E+03   -0.33677E-01   -0.21699E-01 16780   0.177E+00    0.143E+00
DAV:   6    -0.715619367763E+03   -0.47354E-03   -0.41312E-02 16580   0.102E+00    0.590E-01
DAV:   7    -0.715619700624E+03   -0.33286E-03   -0.73924E-03 16650   0.388E-01    0.337E-01
DAV:   8    -0.715619635156E+03    0.65468E-04   -0.23864E-03 16120   0.253E-01    0.966E-02
DAV:   9    -0.715619703943E+03   -0.68788E-04   -0.86696E-04 15610   0.109E-01    0.652E-02
DAV:  10    -0.715619710628E+03   -0.66848E-05   -0.26718E-04 12160   0.699E-02    0.307E-02
DAV:  11    -0.715619715125E+03   -0.44964E-05   -0.11305E-04 12010   0.441E-02    0.122E-02
DAV:  12    -0.715619718169E+03   -0.30441E-05   -0.45680E-05  8480   0.375E-02    0.595E-03
DAV:  13    -0.715619718576E+03   -0.40697E-06   -0.16936E-05  7190   0.295E-02
   1 F= -.71561972E+03 E0= -.71560181E+03  d E =-.358244E-01
 E-fermi :   2.7878
```

The root mean square force is 0.060 eV/Å. The levels within 0.45 eV of the Fermi level, measured from it, are:

```
(0, 0, 0.25): −0.298 0.310
(0, 0.333, −0.25): −0.412 −0.280 0.384
(0, 0.333, 0.25): −0.412 −0.280 0.384
(0.143, −0.333, −0.25): −0.409 −0.080 0.086
(0.143, −0.333, 0.25): −0.408 −0.080 0.086
(0.143, 0, −0.25): −0.081 0.127
(0.143, 0, 0.25): −0.081 0.127
(0.143, 0.333, −0.25): −0.346 −0.083 0.042
(0.143, 0.333, 0.25): −0.346 −0.083 0.042
(0.286, −0.333, −0.25): −0.339
(0.286, −0.333, 0.25): −0.339
(0.286, 0, −0.25): −0.327
(0.286, 0, 0.25): −0.327
(0.286, 0.333, −0.25): −0.383
(0.286, 0.333, 0.25): −0.383
```

With Gaussians of 0.15 eV this mesh has n = 1.4665 states per eV and spin, and its pairs of different states have the weight P = 3.2131 per eV².

As an example of the elements, these are the sizes in meV of pattern 1's ΔH among the levels nearest the Fermi level at (0.143, 0.333, 0.25), which lie at −0.772, −0.503, −0.346, −0.083, 0.042 and 0.906 eV:

```
Group 1
   0.75    1.85    1.09    1.36    0.99    2.47
   1.85    0.55    2.01    0.86    0.58    1.41
   1.09    2.01    1.05    0.56    1.15    2.06
   1.36    0.86    0.56    0.15    1.86    5.98
   0.99    0.58    1.15    1.86    6.00    5.01
   2.47    1.41    2.06    5.98    5.01    1.00
Group 2
   3.50    2.21    1.65    3.17    2.89    2.46
   2.21    1.00    2.60    1.94    1.47    1.22
   1.65    2.60    3.55    0.78    1.14    3.34
   3.17    1.94    0.78    4.16    4.45    3.27
   2.89    1.47    1.14    4.45    3.56    3.44
   2.46    1.22    3.34    3.27    3.44    0.72
Group 3
   3.50    5.10    4.99   18.64   19.02    9.23
   5.10    7.12   15.08    5.84    7.69   10.24
   4.99   15.08   14.89    4.37    0.82    4.30
  18.64    5.84    4.37    5.26   15.11    3.26
  19.02    7.69    0.82   15.11   14.07    5.62
   9.23   10.24    4.30    3.26    5.62    6.04
Group 4
  11.18    6.03    3.40    7.81    2.93    8.65
   6.03    0.90    3.11    1.65    6.93    9.33
   3.40    3.11   12.15    2.50    4.82    5.99
   7.81    1.65    2.50    6.36    9.82    6.21
   2.93    6.93    4.82    9.82    4.75    4.41
   8.65    9.33    5.99    6.21    4.41   11.20
Group 5
   1.30    0.18    0.49    0.20    0.05    0.04
   0.18    1.11    0.35    0.15    0.16    0.12
   0.49    0.35    1.40    0.29    0.04    0.05
   0.20    0.15    0.29    1.80    0.05    0.09
   0.05    0.16    0.04    0.05    1.55    0.18
   0.04    0.12    0.05    0.09    0.18    1.25
```

Pattern 1. VASP's last line for each group, forward and then reversed:

```
   1 F= -.71561926E+03 E0= -.71560172E+03  d E =-.350693E-01
   1 F= -.71561763E+03 E0= -.71559934E+03  d E =-.365775E-01
   1 F= -.71561864E+03 E0= -.71560027E+03  d E =-.367389E-01
   1 F= -.71561493E+03 E0= -.71559750E+03  d E =-.348579E-01
   1 F= -.71559834E+03 E0= -.71558039E+03  d E =-.359024E-01
   1 F= -.71558486E+03 E0= -.71556734E+03  d E =-.350430E-01
   1 F= -.71558537E+03 E0= -.71556776E+03  d E =-.352173E-01
   1 F= -.71558734E+03 E0= -.71556914E+03  d E =-.364096E-01
   1 F= -.71470741E+03 E0= -.71468949E+03  d E =-.358523E-01
   1 F= -.71429367E+03 E0= -.71427577E+03  d E =-.357881E-01
```

| Group | A² (meV) | DFT's work (meV) | S (meV²/eV²) | D (meV²) | Mean square (meV²) | Its λ |
| --- | --- | --- | --- | --- | --- | --- |
| 1 | 0.0885 | 3.45 | 11.831 | 8.704 | 3.682 | 0.0204 |
| 2 | 0.1720 | 6.37 | 56.247 | 14.162 | 17.505 | 0.0982 |
| 3 | 1.2673 | 58.68 | 670.258 | 19.581 | 208.605 | 0.1977 |
| 4 | 5.2248 | 66.76 | 261.913 | 18.020 | 81.515 | 0.0155 |
| 5 | 283.9518 | 2279.26 | 0.020 | 0.026 | 0.006 | 0.0000 |

Pattern 2. VASP's last line for each group, forward and then reversed:

```
   1 F= -.71561958E+03 E0= -.71560192E+03  d E =-.353150E-01
   1 F= -.71561897E+03 E0= -.71560081E+03  d E =-.363239E-01
   1 F= -.71561671E+03 E0= -.71559867E+03  d E =-.360825E-01
   1 F= -.71561683E+03 E0= -.71559905E+03  d E =-.355719E-01
   1 F= -.71559727E+03 E0= -.71557944E+03  d E =-.356589E-01
   1 F= -.71559987E+03 E0= -.71558198E+03  d E =-.357718E-01
   1 F= -.71559378E+03 E0= -.71557642E+03  d E =-.347326E-01
   1 F= -.71559113E+03 E0= -.71557280E+03  d E =-.366549E-01
   1 F= -.71421589E+03 E0= -.71419798E+03  d E =-.358101E-01
   1 F= -.71411112E+03 E0= -.71409320E+03  d E =-.358474E-01
```

| Group | A² (meV) | DFT's work (meV) | S (meV²/eV²) | D (meV²) | Mean square (meV²) | Its λ |
| --- | --- | --- | --- | --- | --- | --- |
| 1 | 0.0202 | 0.89 | 5.909 | 4.049 | 1.839 | 0.0446 |
| 2 | 0.1820 | 5.41 | 3.090 | 1.724 | 0.962 | 0.0051 |
| 3 | 0.9564 | 43.96 | 343.213 | 39.947 | 106.816 | 0.1342 |
| 4 | 4.1930 | 54.48 | 237.542 | 20.774 | 73.928 | 0.0175 |
| 5 | 369.9214 | 2962.68 | 0.167 | 0.053 | 0.052 | 0.0000 |

Pattern 3. VASP's last line for each group, forward and then reversed:

```
   1 F= -.71561855E+03 E0= -.71560059E+03  d E =-.359353E-01
   1 F= -.71562023E+03 E0= -.71560237E+03  d E =-.357127E-01
   1 F= -.71561542E+03 E0= -.71559767E+03  d E =-.355061E-01
   1 F= -.71561714E+03 E0= -.71559906E+03  d E =-.361709E-01
   1 F= -.71559666E+03 E0= -.71557934E+03  d E =-.346377E-01
   1 F= -.71560903E+03 E0= -.71559054E+03  d E =-.369871E-01
   1 F= -.71559027E+03 E0= -.71557249E+03  d E =-.355606E-01
   1 F= -.71559799E+03 E0= -.71557998E+03  d E =-.360197E-01
   1 F= -.71403563E+03 E0= -.71401772E+03  d E =-.358174E-01
   1 F= -.71387479E+03 E0= -.71385688E+03  d E =-.358246E-01
```

| Group | A² (meV) | DFT's work (meV) | S (meV²/eV²) | D (meV²) | Mean square (meV²) | Its λ |
| --- | --- | --- | --- | --- | --- | --- |
| 1 | 0.0191 | 0.29 | 1.560 | 0.612 | 0.486 | 0.0124 |
| 2 | 0.2041 | 7.38 | 9.256 | 6.939 | 2.881 | 0.0136 |
| 3 | 0.8321 | 36.35 | 242.977 | 76.665 | 75.619 | 0.1092 |
| 4 | 3.9738 | 51.30 | 183.809 | 14.147 | 57.205 | 0.0143 |
| 5 | 423.0586 | 3378.28 | 0.087 | 0.023 | 0.027 | 0.0000 |

Here N = 1 × 1.0675 = 1.0675 per eV, which is kept at every width. Averaged over the patterns:

| Group | r | Frequency times √r (THz) | λ at 0.05 eV | λ at 0.1 eV | λ at 0.15 eV | λ at 0.2 eV | λ at 0.3 eV |
| --- | --- | --- | --- | --- | --- | --- | --- |
| 1 | 2.183 | 1.31 | 0.0190 | 0.0253 | 0.0258 | 0.0227 | 0.0195 |
| 2 | 1.106 | 2.29 | 0.0430 | 0.0416 | 0.0390 | 0.0341 | 0.0312 |
| 3 | 0.889 | 4.96 | 0.1317 | 0.1467 | 0.1470 | 0.1405 | 0.1254 |
| 4 | 1.074 | 17.32 | 0.0168 | 0.0170 | 0.0158 | 0.0125 | 0.0083 |
| 5 | 1.144 | 75.25 | 0.0000 | 0.0000 | 0.0000 | 0.0000 | 0.0000 |
| Sum |  |  | 0.2106 | 0.2306 | 0.2276 | 0.2098 | 0.1843 |

### The coupling and the temperature

| Gaussians' width (eV) | States per eV and atom at the Fermi level | λ in 80 atoms, at a fixed density of states | λ in 40 atoms, at a fixed density of states |
| --- | --- | --- | --- |
| 0.05 | 0.0534 | 0.061 | 0.211 |
| 0.1 | 0.0483 | 0.098 | 0.231 |
| 0.15 | 0.0531 | 0.140 | 0.228 |
| 0.2 | 0.0621 | 0.240 | 0.210 |
| 0.3 | 0.0798 | 0.343 | 0.184 |

The main supercell's patterns give 0.141, 0.113 and 0.166 at 0.15 eV, and their mean is λ = 0.140. Each group's standard deviation over the patterns, as a share of its mean and pooled over the supercells, is 0.58, 1.09, 0.55, 0.31 and 1.01. Times its part of λ and over √3, these give 0.0105, 0.0178, 0.0238, 0.0010 and 0.0000, which in quadrature are the sampling error. The other errors are the difference from the smaller supercell, the average's largest change over the widths at which its mesh keeps half its density of states, and the density of states' error, given above:

| Sampling | Difference from the smaller cell, its sampling included | Gaussians' width in the average | In the density of states | In quadrature |
| --- | --- | --- | --- | --- |
| 0.032 | 0.087 | 0.203 | 0.005 | 0.223 |

At 47.99 K for each THz the groups' frequencies are 71, 133, 242, 827 and 3604 K. Weighted by their parts of λ, their logarithmic mean is ω_log = 171 K and their root mean square is ω₂ = 253 K.

Allen and Dynes's formula is Tc = f₁ f₂ (ω_log/1.2) exp[−1.04 (1 + λ)/(λ − μ* (1 + 0.62 λ))], with f₁ = [1 + (λ/(2.46 (1 + 3.8 μ*)))^(3/2)]^(1/3) and f₂ = 1 + (ω₂/ω_log − 1) λ²/(λ² + (1.82 (1 + 6.3 μ*) ω₂/ω_log)²). It is zero where the denominator isn't positive. For μ* = 0.1 the denominator is 0.031, f₁ = 1.003 and f₂ = 1.000. In K, at λ and at the two ends of its bar:

| Coulomb repulsion μ*, a setting | At λ = 0.14 | At λ = 0.00 | At λ = 0.36 |
| --- | --- | --- | --- |
| 0 | 0.03 | under 0.01 | 3.0 |
| 0.1 | under 0.01 | under 0.01 | 0.40 |
| 0.13 | under 0.01 | under 0.01 | 0.14 |
| 0.16 | under 0.01 | under 0.01 | 0.03 |

The electrons' heat capacity is γT, with γ = (π²k²/3) × 0.0534 per eV and atom × (1 + λ) = 0.143 mJ/K² for a mole of atoms.

The density's relative error, 0.038, moves both factors, and λ's other errors come to 0.223, so γ's bar is 0.126 × √(0.223² + [0.038 × (1 + 2λ)]²) = 0.029 mJ/K². The smaller supercell has ω_log = 196 K.

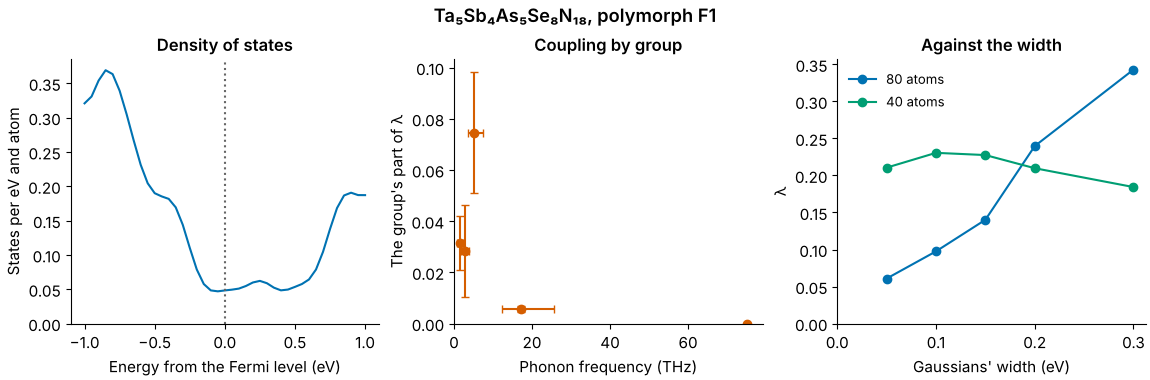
The density of states of both spins, with Gaussians of 0.1 eV (left). Each group of phonons' part of the coupling λ in the main supercell, with its range of frequencies and its sampling error (middle). The whole of λ against the width of the Gaussians that stand for the Fermi surface, at a fixed density of states (right).

### Limits

The carriers' calculation finds plasma energies of 0.00, 0.26 and 2.30 eV, so the Fermi surface is nearly flat sheets, which nest. Such a metal's coupling can drive a distortion in place of pairing, its λ need not converge as the Gaussians narrow, and the isotropic theory doesn't hold for it.

So λ, the mean phonon, the Sommerfeld coefficient and the temperatures are all formal, for an undistorted metal without moments.

The strongest group's part scatters by 55% between patterns, pooled over the 6 patterns of both supercells. The main supercell's 3 can't average that out. So λ may be well off in either direction.

λ changes by over a quarter among the Gaussians' widths that were tried, on a mesh of 12 wave vectors. Its bar holds that change, and no finer mesh was tried.

The main supercell holds 2 of the phonons' wave vectors, and the smaller one Γ alone. In the smaller one, pairs of different states have 100% of the weight, against 54% in the main one, and the states' own shifts stand in for the rest.

The Coulomb repulsion μ* wasn't calculated, so the temperature is given for several settings, and always with the same mean phonon.

Every mode takes its group's mean correction to the stiffness, though the coupling itself softens the modes that couple most. Using the mean therefore tends to underestimate λ, which no bar covers.

The theory is isotropic and harmonic. Spin polarisation, spin fluctuations and spin–orbit coupling are left out, and no bar covers those or the functional's error.

Relaxed in PET-MAD the atoms moved by up to 1.10 Å, so its curvatures were taken at DFT's positions.

Modes that are imaginary or under 0.25 THz in PET-MAD, which need not be so in DFT, are left out: 3 of the supercell's 237.

### Wall time and hardware

Phonons by finite displacements in PET-MAD, supercells of 80 and 40 atoms: 200 s of wall time on 16 virtual x86-64 CPUs (AMD EPYC), loading included
VASP, r²SCAN+rVV10, 40 atoms on 105 wave vectors: 3988 s of wall time on 60 virtual x86-64 CPUs
VASP, r²SCAN+rVV10, displaced supercell of 80 atoms on 12 wave vectors: a median of 1045 s of wall time each over 30 runs, on 60 virtual x86-64 CPUs
VASP, r²SCAN+rVV10, displaced supercell of 40 atoms on 21 wave vectors: a median of 380 s of wall time each over 30 runs, on 60 virtual x86-64 CPUs
